# Fermi surface and conduction: RbYbAu3, polymorph S17

The bands are VASP's, in r²SCAN, with a Hubbard U where the polymorph has one.

The nominal charges in RbYbAu3 are Rb +1, Yb +2 and Au -1.

## Fermi surface and conduction of RbYbAu3 (S17)

The values are those of state S17, which stands for the polymorph.

The cell, in Å, is the one relaxed in r²SCAN+rVV10, with 10 atoms. Tensors are in its Cartesian frame.

```
    4.7291    -0.0020    -0.0851
   -2.3618     4.0895    -0.1682
   -0.6033    -1.5157    15.9297
```

The density was found in r²SCAN without spin polarisation or U, in VASP, with plane waves to 500 eV on an 8×8×2 mesh. The levels were then calculated on a 16×16×6 mesh, at 772 distinct points, and BoltzTraP2's Fourier series carried them to a 125×125×33 one. All that took 7260 s on 16 CPUs (AMD EPYC). These are the levels of the 8 bands that come nearest to the Fermi level, in eV from VASP's value of it, at the 120 points where one is nearest.

| k | Band 85 | Band 86 | Band 87 | Band 88 | Band 89 | Band 90 | Band 91 | Band 92 |
| --- | --- | --- | --- | --- | --- | --- | --- | --- |
| (−0.375, 0.25, 0.167) | −0.293 | −0.287 | −0.285 | −0.284 | −0.232 | 0.001 | 0.127 | 0.380 |
| (0, −0.312, 0.167) | −0.291 | −0.288 | −0.285 | −0.284 | −0.217 | −0.001 | 0.193 | 0.407 |
| (−0.25, 0, 0.333) | −0.291 | −0.290 | −0.285 | −0.284 | −0.264 | 0.001 | 0.230 | 0.948 |
| (−0.188, −0.188, 0.333) | −0.297 | −0.287 | −0.286 | −0.285 | −0.215 | 0.001 | 0.106 | 0.258 |
| (−0.25, −0.125, 0.333) | −0.293 | −0.287 | −0.286 | −0.284 | −0.233 | −0.001 | 0.121 | 0.394 |
| (−0.125, −0.25, 0.333) | −0.293 | −0.287 | −0.285 | −0.284 | −0.232 | 0.002 | 0.129 | 0.382 |
| (−0.312, 0, 0.167) | −0.291 | −0.288 | −0.285 | −0.284 | −0.218 | −0.003 | 0.192 | 0.406 |
| (0, 0.188, 0.167) | −0.289 | −0.287 | −0.285 | −0.285 | −0.057 | −0.004 | 0.777 | 1.230 |
| (−0.062, 0.125, 0.5) | −0.289 | −0.287 | −0.286 | −0.285 | 0.004 | 0.714 | 0.953 | 1.286 |
| (−0.125, 0.375, 0) | −0.293 | −0.288 | −0.285 | −0.284 | −0.232 | −0.005 | 0.119 | 0.398 |
| (−0.312, 0.312, 0) | −0.291 | −0.288 | −0.285 | −0.284 | −0.217 | −0.006 | 0.194 | 0.403 |
| (−0.188, 0.25, 0.167) | −0.290 | −0.286 | −0.285 | −0.281 | −0.226 | 0.006 | 0.379 | 1.070 |
| (−0.375, 0.312, 0.5) | −0.292 | −0.287 | −0.285 | −0.284 | −0.262 | −0.021 | 0.006 | 0.756 |
| (−0.375, 0.125, 0) | −0.293 | −0.288 | −0.285 | −0.284 | −0.233 | 0.007 | 0.146 | 0.358 |
| (0.125, −0.312, 0.167) | −0.291 | −0.286 | −0.284 | −0.283 | −0.153 | −0.059 | −0.007 | 0.646 |
| (0.312, 0.062, 0.333) | −0.292 | −0.286 | −0.285 | −0.284 | −0.262 | −0.023 | 0.007 | 0.765 |
| (0.062, −0.25, 0.333) | −0.290 | −0.286 | −0.285 | −0.282 | −0.226 | 0.007 | 0.379 | 1.070 |
| (0.375, −0.062, 0.333) | −0.292 | −0.287 | −0.285 | −0.284 | −0.262 | −0.024 | 0.008 | 0.765 |
| (0, 0.125, 0.333) | −0.289 | −0.288 | −0.286 | −0.285 | −0.009 | 0.547 | 1.044 | 1.291 |
| (−0.062, 0.375, 0.333) | −0.293 | −0.287 | −0.285 | −0.284 | −0.262 | −0.021 | 0.009 | 0.756 |
| (0, −0.25, 0.333) | −0.291 | −0.290 | −0.285 | −0.284 | −0.260 | −0.009 | 0.203 | 0.955 |
| (−0.188, −0.062, 0.333) | −0.290 | −0.286 | −0.285 | −0.282 | −0.228 | −0.009 | 0.374 | 1.077 |
| (−0.25, 0.25, 0.167) | −0.290 | −0.290 | −0.285 | −0.284 | −0.260 | −0.010 | 0.202 | 0.952 |
| (−0.312, −0.438, 0.333) | −0.299 | −0.296 | −0.290 | −0.284 | −0.280 | −0.279 | −0.243 | 0.010 |
| (−0.188, 0.375, 0) | −0.297 | −0.287 | −0.286 | −0.284 | −0.215 | 0.011 | 0.110 | 0.252 |
| (−0.312, 0.188, 0) | −0.291 | −0.286 | −0.284 | −0.283 | −0.148 | −0.065 | −0.012 | 0.640 |
| (−0.25, 0.375, 0) | −0.293 | −0.287 | −0.285 | −0.284 | −0.232 | 0.012 | 0.152 | 0.348 |
| (0.062, 0.062, 0.5) | −0.289 | −0.287 | −0.286 | −0.285 | −0.012 | 0.710 | 0.973 | 1.291 |
| (−0.125, 0.062, 0.5) | −0.289 | −0.287 | −0.286 | −0.285 | 0.012 | 0.710 | 0.944 | 1.291 |
| (0.125, −0.375, 0.333) | −0.293 | −0.288 | −0.285 | −0.284 | −0.232 | −0.013 | 0.107 | 0.413 |
| (−0.312, 0.125, 0) | −0.291 | −0.286 | −0.284 | −0.283 | −0.179 | −0.045 | 0.014 | 0.641 |
| (0.062, 0.312, 0.333) | −0.293 | −0.287 | −0.285 | −0.284 | −0.262 | −0.026 | 0.014 | 0.757 |
| (−0.25, −0.438, 0.333) | −0.299 | −0.296 | −0.290 | −0.284 | −0.280 | −0.279 | −0.243 | 0.014 |
| (−0.438, −0.312, 0.333) | −0.299 | −0.296 | −0.290 | −0.284 | −0.280 | −0.279 | −0.242 | 0.014 |
| (0.188, 0, 0.167) | −0.289 | −0.287 | −0.285 | −0.285 | −0.078 | −0.015 | 0.770 | 1.237 |
| (−0.375, 0.125, 0.167) | −0.293 | −0.288 | −0.285 | −0.284 | −0.233 | 0.015 | 0.178 | 0.315 |
| (0.25, −0.375, 0.167) | −0.293 | −0.287 | −0.285 | −0.284 | −0.232 | 0.015 | 0.172 | 0.325 |
| (0.188, −0.312, 0.167) | −0.291 | −0.286 | −0.284 | −0.283 | −0.179 | −0.043 | 0.015 | 0.645 |
| (0, 0.125, 0.5) | −0.289 | −0.288 | −0.286 | −0.285 | 0.015 | 0.547 | 1.016 | 1.291 |
| (0.438, 0.312, 0.5) | −0.299 | −0.296 | −0.290 | −0.284 | −0.280 | −0.279 | −0.242 | 0.016 |
| (−0.375, 0.25, 0) | −0.293 | −0.287 | −0.285 | −0.284 | −0.232 | 0.017 | 0.196 | 0.291 |
| (−0.25, −0.125, 0.167) | −0.293 | −0.287 | −0.285 | −0.284 | −0.232 | 0.017 | 0.208 | 0.283 |
| (0.25, 0.312, 0.167) | −0.299 | −0.297 | −0.290 | −0.284 | −0.280 | −0.279 | −0.242 | 0.018 |
| (−0.25, −0.438, 0.167) | −0.299 | −0.296 | −0.290 | −0.284 | −0.280 | −0.279 | −0.243 | 0.018 |
| (−0.125, −0.25, 0.167) | −0.293 | −0.287 | −0.285 | −0.284 | −0.232 | 0.018 | 0.199 | 0.292 |
| (−0.125, −0.188, 0.167) | −0.291 | −0.286 | −0.284 | −0.283 | −0.107 | −0.104 | −0.018 | 0.641 |
| (−0.188, −0.125, 0.167) | −0.292 | −0.286 | −0.284 | −0.283 | −0.113 | −0.099 | −0.018 | 0.640 |
| (−0.188, 0, 0.333) | −0.289 | −0.288 | −0.285 | −0.285 | −0.092 | −0.018 | 0.770 | 1.238 |
| (−0.438, −0.25, 0.333) | −0.299 | −0.296 | −0.290 | −0.284 | −0.280 | −0.279 | −0.242 | 0.018 |
| (0, −0.188, 0.333) | −0.289 | −0.288 | −0.285 | −0.285 | −0.113 | −0.018 | 0.771 | 1.230 |
| (0.25, 0.125, 0) | −0.293 | −0.287 | −0.286 | −0.284 | −0.233 | −0.019 | 0.102 | 0.421 |
| (0.188, −0.125, 0.333) | −0.289 | −0.287 | −0.286 | −0.285 | 0.019 | 0.188 | 1.046 | 1.196 |
| (0.312, 0.438, 0.5) | −0.299 | −0.296 | −0.290 | −0.284 | −0.280 | −0.279 | −0.243 | 0.019 |
| (0.25, 0, 0.167) | −0.290 | −0.289 | −0.285 | −0.284 | −0.271 | 0.020 | 0.327 | 0.933 |
| (−0.188, 0.188, 0.167) | −0.289 | −0.289 | −0.285 | −0.285 | −0.169 | −0.020 | 0.768 | 1.230 |
| (0.312, 0.25, 0.167) | −0.299 | −0.297 | −0.290 | −0.284 | −0.280 | −0.279 | −0.242 | 0.020 |
| (−0.312, −0.438, 0.167) | −0.299 | −0.296 | −0.290 | −0.284 | −0.280 | −0.279 | −0.243 | 0.020 |
| (0.125, −0.375, 0.167) | −0.293 | −0.288 | −0.285 | −0.284 | −0.232 | 0.020 | 0.213 | 0.279 |
| (0.188, −0.188, 0.167) | −0.291 | −0.289 | −0.285 | −0.285 | −0.209 | −0.021 | 0.767 | 1.230 |
| (0, 0.188, 0) | −0.293 | −0.289 | −0.285 | −0.285 | −0.241 | −0.022 | 0.766 | 1.230 |
| (−0.188, 0.188, 0) | −0.303 | −0.289 | −0.285 | −0.285 | −0.265 | −0.022 | 0.764 | 1.230 |
| (−0.312, 0.25, 0) | −0.290 | −0.290 | −0.286 | −0.284 | −0.145 | −0.054 | 0.022 | 0.546 |
| (0, −0.188, 0.167) | −0.299 | −0.289 | −0.285 | −0.285 | −0.259 | −0.022 | 0.765 | 1.230 |
| (0.438, 0.25, 0.5) | −0.299 | −0.296 | −0.290 | −0.284 | −0.280 | −0.279 | −0.242 | 0.022 |
| (0.125, 0.25, 0) | −0.293 | −0.287 | −0.286 | −0.284 | −0.233 | −0.023 | 0.097 | 0.422 |
| (−0.062, −0.25, 0.167) | −0.291 | −0.290 | −0.286 | −0.284 | −0.145 | −0.052 | 0.023 | 0.549 |
| (0.125, 0, 0.333) | −0.289 | −0.288 | −0.286 | −0.285 | −0.023 | 0.542 | 1.061 | 1.297 |
| (0.25, 0.312, 0.333) | −0.299 | −0.297 | −0.290 | −0.284 | −0.280 | −0.279 | −0.242 | 0.023 |
| (0.375, −0.25, 0.167) | −0.293 | −0.287 | −0.286 | −0.284 | −0.233 | −0.024 | 0.096 | 0.422 |
| (−0.25, −0.062, 0.167) | −0.291 | −0.290 | −0.286 | −0.284 | −0.146 | −0.055 | 0.024 | 0.548 |
| (0.312, 0.25, 0.333) | −0.299 | −0.297 | −0.290 | −0.284 | −0.280 | −0.279 | −0.242 | 0.024 |
| (−0.312, 0.375, 0.5) | −0.292 | −0.287 | −0.285 | −0.284 | −0.262 | −0.029 | 0.024 | 0.755 |
| (0.125, 0, 0.5) | −0.289 | −0.288 | −0.286 | −0.285 | 0.025 | 0.542 | 1.004 | 1.297 |
| (0.25, 0.438, 0.5) | −0.299 | −0.296 | −0.290 | −0.284 | −0.280 | −0.279 | −0.243 | 0.025 |
| (0.188, 0, 0) | −0.295 | −0.289 | −0.285 | −0.285 | −0.250 | −0.026 | 0.761 | 1.238 |
| (0.25, 0.312, 0) | −0.299 | −0.297 | −0.290 | −0.284 | −0.280 | −0.279 | −0.243 | 0.026 |
| (−0.188, 0, 0.167) | −0.297 | −0.289 | −0.285 | −0.285 | −0.254 | −0.026 | 0.761 | 1.238 |
| (0, 0.25, 0.167) | −0.290 | −0.287 | −0.285 | −0.284 | −0.272 | 0.026 | 0.364 | 0.929 |
| (−0.062, −0.188, 0.333) | −0.290 | −0.286 | −0.285 | −0.282 | −0.226 | −0.026 | 0.373 | 1.071 |
| (0.25, −0.25, 0.333) | −0.290 | −0.288 | −0.285 | −0.284 | −0.272 | 0.027 | 0.359 | 0.928 |
| (−0.312, 0.125, 0.167) | −0.291 | −0.286 | −0.284 | −0.283 | −0.189 | −0.041 | 0.028 | 0.641 |
| (−0.125, 0.25, 0.167) | −0.290 | −0.286 | −0.285 | −0.282 | −0.166 | 0.028 | 0.476 | 0.977 |
| (−0.438, −0.25, 0.167) | −0.299 | −0.296 | −0.290 | −0.284 | −0.280 | −0.279 | −0.242 | 0.028 |
| (0.125, −0.25, 0.333) | −0.290 | −0.286 | −0.285 | −0.283 | −0.166 | 0.028 | 0.476 | 0.977 |
| (−0.188, 0.188, 0.5) | −0.289 | −0.286 | −0.285 | −0.285 | −0.028 | 0.187 | 0.808 | 1.143 |
| (0.312, 0.25, 0) | −0.299 | −0.297 | −0.290 | −0.284 | −0.280 | −0.279 | −0.242 | 0.029 |
| (−0.188, 0.312, 0) | −0.291 | −0.286 | −0.284 | −0.283 | −0.188 | −0.040 | 0.029 | 0.645 |
| (0.062, −0.312, 0.167) | −0.290 | −0.290 | −0.286 | −0.284 | −0.145 | −0.057 | 0.029 | 0.552 |
| (−0.438, −0.312, 0.167) | −0.299 | −0.296 | −0.290 | −0.284 | −0.280 | −0.279 | −0.243 | 0.029 |
| (0, 0.188, 0.333) | −0.289 | −0.286 | −0.285 | −0.285 | −0.029 | 0.170 | 0.804 | 1.172 |
| (0, 0.188, 0.5) | −0.289 | −0.287 | −0.285 | −0.285 | −0.029 | 0.130 | 0.794 | 1.228 |
| (0.25, −0.125, 0.167) | −0.290 | −0.286 | −0.285 | −0.282 | −0.167 | −0.030 | 0.473 | 0.980 |
| (−0.375, 0.188, 0.167) | −0.297 | −0.287 | −0.286 | −0.284 | −0.215 | 0.031 | 0.107 | 0.243 |
| (−0.188, 0.188, 0.333) | −0.289 | −0.287 | −0.285 | −0.285 | −0.031 | 0.080 | 0.786 | 1.230 |
| (−0.188, 0.312, 0.333) | −0.293 | −0.286 | −0.284 | −0.282 | −0.267 | −0.031 | 0.459 | 0.637 |
| (−0.125, 0.312, 0.333) | −0.293 | −0.286 | −0.284 | −0.282 | −0.267 | −0.031 | 0.479 | 0.636 |
| (0.25, 0, 0.5) | −0.290 | −0.287 | −0.285 | −0.284 | −0.276 | 0.031 | 0.462 | 0.903 |
| (−0.188, 0.312, 0.5) | −0.293 | −0.286 | −0.284 | −0.282 | −0.267 | −0.031 | 0.450 | 0.638 |
| (−0.188, 0.312, 0.167) | −0.292 | −0.286 | −0.284 | −0.282 | −0.254 | −0.032 | 0.265 | 0.643 |
| (−0.125, 0.312, 0.167) | −0.292 | −0.286 | −0.284 | −0.282 | −0.258 | −0.032 | 0.307 | 0.643 |
| (−0.188, 0.125, 0.333) | −0.289 | −0.288 | −0.286 | −0.285 | −0.032 | 0.188 | 1.045 | 1.197 |
| (−0.25, 0.25, 0.333) | −0.290 | −0.287 | −0.285 | −0.284 | −0.275 | 0.032 | 0.428 | 0.912 |
| (0.188, −0.312, 0.333) | −0.292 | −0.286 | −0.284 | −0.282 | −0.252 | −0.032 | 0.247 | 0.643 |
| (−0.312, 0.188, 0.5) | −0.293 | −0.286 | −0.284 | −0.282 | −0.268 | −0.032 | 0.480 | 0.631 |
| (0, 0.25, 0.5) | −0.290 | −0.287 | −0.285 | −0.284 | −0.275 | 0.032 | 0.431 | 0.916 |
| (−0.125, 0.312, 0.5) | −0.293 | −0.286 | −0.284 | −0.282 | −0.265 | −0.032 | 0.424 | 0.640 |
| (0.25, 0.438, 0) | −0.299 | −0.296 | −0.290 | −0.284 | −0.280 | −0.279 | −0.243 | 0.033 |
| (0.125, 0.188, 0.167) | −0.293 | −0.286 | −0.284 | −0.282 | −0.262 | −0.033 | 0.370 | 0.637 |
| (0.188, 0, 0.333) | −0.289 | −0.286 | −0.285 | −0.285 | −0.033 | 0.156 | 0.797 | 1.191 |
| (0.125, 0.188, 0.333) | −0.293 | −0.286 | −0.285 | −0.282 | −0.268 | −0.033 | 0.491 | 0.631 |
| (−0.312, 0.188, 0.333) | −0.292 | −0.286 | −0.284 | −0.282 | −0.259 | −0.033 | 0.314 | 0.637 |
| (0.438, 0.312, 0.333) | −0.299 | −0.296 | −0.290 | −0.284 | −0.280 | −0.279 | −0.243 | 0.033 |
| (0.125, −0.312, 0.333) | −0.292 | −0.286 | −0.284 | −0.283 | −0.245 | −0.033 | 0.205 | 0.644 |
| (0.312, −0.188, 0.333) | −0.293 | −0.286 | −0.284 | −0.282 | −0.265 | −0.033 | 0.415 | 0.635 |
| (0.188, 0, 0.5) | −0.289 | −0.286 | −0.285 | −0.285 | −0.033 | 0.147 | 0.795 | 1.203 |
| (−0.312, 0.125, 0.5) | −0.293 | −0.286 | −0.284 | −0.282 | −0.267 | −0.033 | 0.461 | 0.633 |
| (0.125, 0.188, 0.5) | −0.293 | −0.286 | −0.284 | −0.282 | −0.263 | −0.033 | 0.371 | 0.637 |
| (0.188, 0.125, 0.167) | −0.293 | −0.286 | −0.284 | −0.282 | −0.262 | −0.034 | 0.363 | 0.636 |
| (0.312, −0.188, 0.167) | −0.292 | −0.286 | −0.284 | −0.283 | −0.244 | −0.034 | 0.193 | 0.639 |
| (0.312, −0.125, 0.167) | −0.292 | −0.286 | −0.284 | −0.283 | −0.252 | −0.034 | 0.247 | 0.639 |

For the density VASP printed:

```
       N       E                     dE             d eps       ncg     rms          rms(c)
DAV:   1    -0.409660069165E+03   -0.40966E+03   -0.62525E+00 25915   0.232E+01    0.182E+01
DAV:   2    -0.410603742191E+03   -0.94367E+00   -0.60331E+00 22014   0.436E+01    0.169E+01
DAV:   3    -0.409101216258E+03    0.15025E+01   -0.23148E+00 23856   0.373E+01    0.124E+01
DAV:   4    -0.409101206434E+03    0.98247E-05   -0.20606E+00 25728   0.201E+01    0.111E+01
DAV:   5    -0.409337520880E+03   -0.23631E+00   -0.22653E+00 25840   0.268E+01    0.947E+00
DAV:   6    -0.409419353465E+03   -0.81833E-01   -0.41644E-01 27328   0.431E+00    0.101E+01
DAV:   7    -0.409267997482E+03    0.15136E+00   -0.60285E-02 25080   0.479E+00    0.848E+00
DAV:   8    -0.409088055269E+03    0.17994E+00   -0.67469E-02 24307   0.504E+00    0.604E+00
DAV:   9    -0.408834985199E+03    0.25307E+00   -0.27823E-01 23072   0.951E+00    0.169E+00
DAV:  10    -0.408857221813E+03   -0.22237E-01   -0.88732E-02 27038   0.178E+00    0.291E+00
DAV:  11    -0.408858969276E+03   -0.17475E-02   -0.11424E-02 23744   0.604E-01    0.284E+00
DAV:  12    -0.408847106883E+03    0.11862E-01   -0.36885E-03 18424   0.841E-01    0.285E+00
DAV:  13    -0.408838055008E+03    0.90519E-02   -0.36275E-03 19992   0.770E-01    0.290E+00
DAV:  14    -0.408826964115E+03    0.11091E-01   -0.16256E-02 18904   0.200E+00    0.279E+00
DAV:  15    -0.408827827312E+03   -0.86320E-03   -0.53555E-03 27120   0.818E-01    0.272E+00
DAV:  16    -0.408827606416E+03    0.22090E-03   -0.16474E-03 23512   0.331E-01    0.292E+00
DAV:  17    -0.408827871641E+03   -0.26522E-03   -0.34440E-04 17232   0.201E-01    0.301E+00
DAV:  18    -0.408828179335E+03   -0.30769E-03   -0.13122E-04 13696   0.147E-01    0.321E+00
DAV:  19    -0.408829525955E+03   -0.13466E-02   -0.66793E-04 20680   0.305E-01    0.357E+00
DAV:  20    -0.408830100786E+03   -0.57483E-03   -0.28925E-04 15304   0.140E-01    0.367E+00
DAV:  21    -0.408829863985E+03    0.23680E-03   -0.11890E-04 12499   0.107E-01    0.355E+00
DAV:  22    -0.408830792294E+03   -0.92831E-03   -0.11771E-04 10463   0.180E-01    0.370E+00
DAV:  23    -0.408830669419E+03    0.12288E-03   -0.33181E-05  9390   0.723E-02    0.352E+00
DAV:  24    -0.408828129685E+03    0.25397E-02   -0.12710E-03 17808   0.498E-01    0.188E+00
DAV:  25    -0.408827765378E+03    0.36431E-03   -0.10282E-03 23234   0.226E-01    0.197E+00
DAV:  26    -0.408827503212E+03    0.26217E-03   -0.13952E-04 13080   0.150E-01    0.204E+00
DAV:  27    -0.408827315650E+03    0.18756E-03   -0.26375E-04 16688   0.183E-01    0.210E+00
DAV:  28    -0.408827375943E+03   -0.60293E-04   -0.19790E-04 15832   0.139E-01    0.190E+00
DAV:  29    -0.408827755816E+03   -0.37987E-03   -0.24105E-04 14648   0.247E-01    0.147E+00
DAV:  30    -0.408827430797E+03    0.32502E-03   -0.15398E-04 12568   0.230E-01    0.132E+00
DAV:  31    -0.408827555785E+03   -0.12499E-03   -0.41245E-05  8734   0.116E-01    0.130E+00
DAV:  32    -0.408827535542E+03    0.20243E-04   -0.26519E-05  9449   0.502E-02    0.114E+00
DAV:  33    -0.408827287882E+03    0.24766E-03   -0.17605E-04 11986   0.181E-01    0.866E-01
DAV:  34    -0.408827267282E+03    0.20600E-04   -0.21209E-05 10817   0.509E-02    0.745E-01
DAV:  35    -0.408827224698E+03    0.42584E-04   -0.24338E-05  8598   0.596E-02    0.595E-01
DAV:  36    -0.408827191063E+03    0.33636E-04   -0.19182E-05  8387   0.789E-02    0.368E-01
DAV:  37    -0.408827178173E+03    0.12890E-04   -0.10388E-04 11345   0.477E-02    0.302E-01
DAV:  38    -0.408827171179E+03    0.69933E-05   -0.13715E-05  8133   0.452E-02    0.230E-01
DAV:  39    -0.408827161033E+03    0.10146E-04   -0.11440E-05  8117   0.417E-02    0.145E-01
DAV:  40    -0.408827158314E+03    0.27186E-05   -0.11179E-05  8117   0.332E-02    0.131E-01
DAV:  41    -0.408827156686E+03    0.16279E-05   -0.86670E-06  8062   0.421E-02
   1 F= -.40882716E+03 E0= -.40881394E+03  d E =-.264329E-01
```

### The Fermi surface

Counting the electrons on the fine mesh at 300 K puts the Fermi level −31 meV from VASP's. The sheets are:

| Band | Share of the zone filled | States per eV and cell | Speed (10⁶ m/s) | Width (eV) |
| --- | --- | --- | --- | --- |
| 89 | 0.968 | 0.574 | 0.49 | 0.42 |
| 90 | 0.742 | 2.94 | 0.35 | 1.62 |
| 91 | 0.243 | 1.24 | 0.52 | 1.61 |
| 92 | 0.047 | 0.596 | 0.40 | 1.82 |

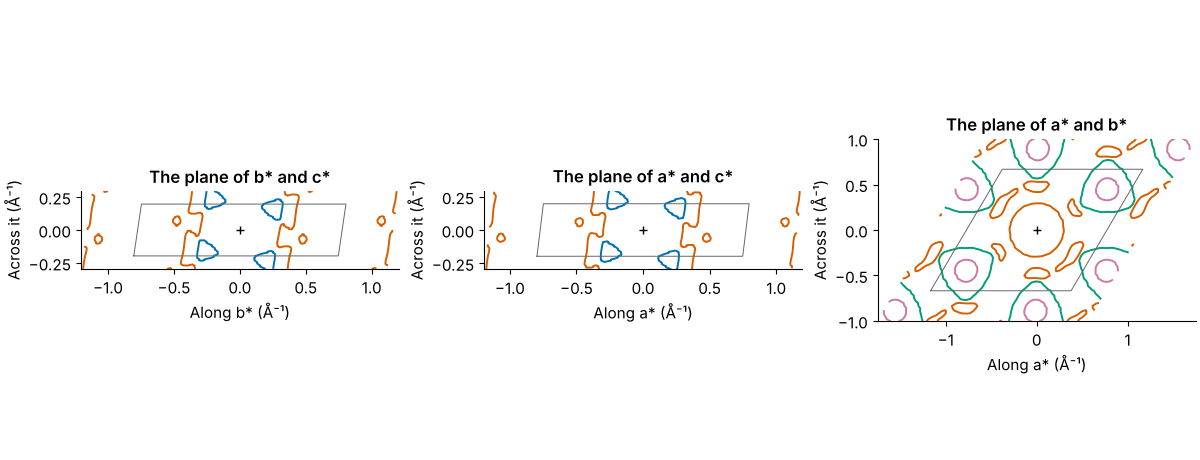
The Fermi surface of RbYbAu3 (S17), cut by three planes through Γ, which the cross marks. The grey outline is one cell of the reciprocal lattice, whose a*, b* and c* lie along the Cartesian directions (0.86, 0.50, 0.08), (0.00, 1.00, 0.09) and (0.02, 0.05, 1.00). Colours tell the bands apart.

### Conduction

With one time τ between collisions, σ/τ = e² ∑ vv (−∂f/∂E) over a unit volume. At 300 K, in 10¹⁹ S/(m s), it is:

```
   19.695    -0.001    -0.190
   -0.001    19.710    -0.510
   -0.190    -0.510     8.862
```

Each principal value gives a plasma energy ħ√(σ/τε₀). With one free path λ instead, σ/λ is the same sum with each term over its speed. In 10¹⁴ S/m² it is:

```
    4.164     0.002    -0.038
    0.002     4.175    -0.091
   -0.038    -0.091     2.175
```

4 bands cross the Fermi level, with 0.54 states per eV and atom and a root mean square speed of 0.41×10⁶ m/s. The unscreened plasma energies along the principal axes are 2.1, 3.1 and 3.1 eV. The product of the resistivity and the free path is 29×10⁻¹⁶ Ω m², the inverse of the mean σ/λ, which is for grains side by side.

| T (K) | Fermi level (meV) | States per eV and atom | σ/τ (S/(m s)) | σ/τ on the coarser mesh | S (μV/K) | S on the coarser mesh |
| --- | --- | --- | --- | --- | --- | --- |
| 300 | −31 | 0.538 | 1.61×10²⁰ | 9.58×10¹⁹ | −5.8 | −5.5 |
| 600 | −6 | 0.661 | 1.67×10²⁰ | 9.76×10¹⁹ | −26.7 | −20.8 |
| 900 | +43 | 0.829 | 1.80×10²⁰ | 1.04×10²⁰ | −37.6 | −32.3 |

### Limits

Two bands touch within 0.1 eV of the Fermi level. The Fourier series rounds that crossing, which tends to make the density of states too high and the speeds too low. Spin–orbit coupling, which is strong on Au, may split bands and reshape the sheets. A mesh twice as coarse, on the same density, changes the mean σ/τ by 40%, and a Fourier series smooths the places where bands cross. Spin–orbit coupling is left out. The time between collisions wasn't calculated, since that needs the coupling to phonons, so no resistivity is predicted. One time for all carriers often gives a metal's Seebeck coefficient the wrong sign.
